# The orderings of Ca9Ge4Kr5O27 on framework F1

The nominal charges in Ca9Ge4Kr5O27 are Ca +2, Ge +4, Kr +4 and O -2. This lists ways in which its elements can be arranged on one framework, each relaxed, atoms and cell together. These energies come from a learned interatomic potential, not from DFT, and are for static structures at zero pressure.

Framework F1 was taken from state S1. In its cell of 45 atoms, Ge and Kr share sites, which gives 126 arrangements. With the shared sites taken as alike it has space group P1, and 1 symmetry operations map the cell on itself. Symmetry leaves 126 distinct ones, and all were relaxed. In 122 the atoms left the framework as they relaxed. Most random orderings don't keep this framework.

The mean cell, in Å and degrees: a 5.785, b 8.298, c 17.643, α 92.9, β 99.1, γ 91.3
Its other atoms, in fractional coordinates:
Ca 0.876 0.040 0.237
Ca 0.190 0.773 0.389
Ca 0.491 0.138 0.339
Ca 0.174 0.114 0.502
Ca 0.151 0.398 0.177
Ca 0.677 0.584 0.286
Ca 0.711 0.438 0.474
Ca 0.693 0.745 0.089
Ca 0.146 0.056 0.063
O 0.586 0.985 0.972
O 0.755 0.872 0.329
O 0.354 0.309 0.433
O 0.610 0.289 0.241
O 0.032 0.864 0.139
O 0.515 0.914 0.163
O 0.503 0.560 0.595
O 0.887 0.259 0.571
O 0.232 0.931 0.288
O 0.547 0.353 0.927
O 0.368 0.286 0.089
O 0.324 0.629 0.221
O 0.573 0.354 0.860
O 0.473 0.975 0.446
O 0.974 0.873 0.481
O 0.029 0.902 0.666
O 0.413 0.894 0.993
O 0.767 0.515 0.151
O 0.844 0.831 0.646
O 0.053 0.369 0.561
O 0.793 0.912 0.986
O 0.559 0.656 0.415
O 0.986 0.535 0.377
O 0.873 0.195 0.123
O 0.135 0.265 0.283
O 0.876 0.223 0.408
O 0.361 0.664 0.592
The shared sites:
1 0.073 0.561 0.973
2 0.288 0.831 0.204
3 0.088 0.341 0.373
4 0.700 0.851 0.425
5 0.535 0.772 0.800
6 0.010 0.487 0.747
7 0.644 0.315 0.145
8 0.060 0.098 0.850
9 0.488 0.160 0.677

Each line gives the elements on the shared sites in that order, the space group before relaxing if it isn't P1, the number of arrangements that symmetry makes the same as this one, the relaxed volume in Å³/atom, and the energy in meV per atom above the lowest state of Ca9Ge4Kr5O27 that the search found. These are the 100 lowest of the 126, in no order.

Ge Kr Kr Kr Ge Kr Ge Ge Kr, ×1, 19.43, +732.0, left the framework
Kr Ge Kr Ge Ge Kr Ge Kr Kr, ×1, 18.35, +274.3
Kr Ge Ge Kr Ge Kr Kr Kr Ge, ×1, 19.24, +520.6, left the framework
Kr Ge Kr Ge Ge Kr Kr Ge Kr, ×1, 19.10, +439.9, left the framework
Kr Kr Ge Kr Ge Ge Ge Kr Kr, ×1, 18.24, +510.0, left the framework
Kr Kr Ge Ge Ge Kr Kr Kr Ge, ×1, 19.20, +540.4, left the framework
Ge Ge Kr Ge Ge Kr Kr Kr Kr, ×1, 19.18, +474.7, left the framework
Ge Ge Kr Ge Kr Kr Ge Kr Kr, ×1, 19.07, +262.2, left the framework
Ge Kr Kr Ge Kr Ge Kr Kr Ge, ×1, 18.51, +531.5, left the framework
Ge Ge Kr Kr Kr Ge Kr Kr Ge, ×1, 20.34, +597.4, left the framework
Kr Ge Ge Ge Kr Ge Kr Kr Kr, ×1, 19.05, +243.4, left the framework
Kr Kr Ge Ge Kr Kr Ge Kr Ge, ×1, 19.76, +275.6, left the framework
Kr Ge Ge Kr Kr Kr Ge Kr Ge, ×1, 19.37, +242.6, left the framework
Kr Ge Kr Ge Kr Kr Ge Ge Kr, ×1, 19.23, +239.5, left the framework
Kr Kr Ge Ge Kr Kr Kr Ge Ge, ×1, 18.70, +596.0, left the framework
Kr Ge Kr Kr Kr Ge Ge Kr Ge, ×1, 19.46, +535.8, left the framework
Kr Kr Kr Ge Kr Ge Ge Kr Ge, ×1, 19.91, +552.1, left the framework
Kr Ge Ge Kr Kr Kr Kr Ge Ge, ×1, 18.87, +551.1, left the framework
Kr Kr Ge Kr Kr Ge Ge Ge Kr, ×1, 18.48, +636.4, left the framework
Ge Ge Kr Ge Kr Kr Kr Ge Kr, ×1, 19.51, +442.0, left the framework
Ge Kr Ge Kr Kr Ge Ge Kr Kr, ×1, 20.30, +423.3, left the framework
Ge Ge Ge Kr Kr Kr Kr Kr Ge, ×1, 19.33, +395.0, left the framework
Ge Kr Ge Ge Kr Kr Kr Kr Ge, ×1, 19.62, +394.3, left the framework
Kr Ge Kr Ge Kr Kr Ge Kr Ge, ×1, 19.58, +264.9, left the framework
Kr Ge Ge Kr Kr Kr Ge Ge Kr, ×1, 19.16, +228.9, left the framework
Kr Kr Ge Ge Kr Kr Ge Ge Kr, ×1, 18.85, +253.8, left the framework
Ge Kr Kr Kr Kr Kr Ge Ge Ge, ×1, 19.46, +675.4, left the framework
Ge Kr Ge Ge Kr Kr Ge Kr Kr, ×1, 19.39, +285.9, left the framework
Ge Ge Ge Kr Kr Kr Ge Kr Kr, ×1, 19.41, +260.5, left the framework
Ge Kr Ge Kr Kr Ge Kr Kr Ge, ×1, 20.69, +681.3, left the framework
Ge Kr Ge Ge Kr Kr Kr Ge Kr, ×1, 19.50, +429.1, left the framework
Ge Ge Kr Kr Kr Ge Ge Kr Kr, ×1, 20.50, +458.7, left the framework
Ge Kr Kr Ge Kr Ge Ge Kr Kr, ×1, 18.93, +576.8, left the framework
Ge Ge Ge Kr Kr Kr Kr Ge Kr, ×1, 20.47, +393.5, left the framework
Ge Ge Kr Ge Kr Kr Kr Kr Ge, ×1, 20.04, +412.1, left the framework
Kr Ge Kr Ge Kr Kr Kr Ge Ge, ×1, 19.03, +470.1, left the framework
Kr Kr Ge Kr Kr Ge Ge Kr Ge, ×1, 18.77, +561.4, left the framework
Kr Kr Kr Ge Kr Ge Ge Ge Kr, ×1, 17.91, +516.7, left the framework
Kr Ge Kr Kr Kr Ge Ge Ge Kr, ×1, 19.41, +500.8, left the framework
Kr Kr Ge Ge Ge Kr Ge Kr Kr, ×1, 18.57, +301.5
Kr Kr Ge Kr Ge Ge Kr Kr Ge, ×1, 20.11, +739.4, left the framework
Kr Kr Kr Ge Ge Ge Kr Ge Kr, ×1, 18.00, +664.5, left the framework
Kr Ge Ge Kr Ge Kr Ge Kr Kr, ×1, 18.38, +253.8
Ge Kr Kr Kr Ge Kr Ge Kr Ge, ×1, 18.64, +643.2, left the framework
Ge Ge Ge Kr Ge Kr Kr Kr Kr, ×1, 19.07, +443.3, left the framework
Ge Kr Ge Ge Ge Kr Kr Kr Kr, ×1, 19.01, +395.9, left the framework
Kr Kr Ge Ge Ge Kr Kr Ge Kr, ×1, 19.30, +499.5, left the framework
Kr Ge Kr Kr Ge Ge Ge Kr Kr, ×1, 19.11, +552.2, left the framework
Kr Ge Kr Ge Ge Kr Kr Kr Ge, ×1, 19.75, +530.9, left the framework
Kr Kr Kr Ge Ge Ge Ge Kr Kr, ×1, 18.64, +576.2, left the framework
Kr Ge Ge Kr Ge Kr Kr Ge Kr, ×1, 19.25, +468.9, left the framework
Ge Kr Kr Ge Kr Kr Kr Ge Ge, ×1, 19.39, +690.7, left the framework
Ge Ge Kr Kr Kr Kr Kr Ge Ge, ×1, 19.88, +736.4, left the framework
Ge Ge Ge Ge Kr Kr Kr Kr Kr, ×1, 19.14, +152.6, left the framework
Kr Ge Ge Ge Kr Kr Kr Ge Kr, ×1, 19.47, +228.8, left the framework
Kr Ge Kr Ge Kr Ge Ge Kr Kr, ×1, 18.79, +264.5, left the framework
Kr Ge Ge Ge Kr Kr Ge Kr Kr, ×1, 18.55, 0.0
Kr Ge Kr Kr Kr Kr Ge Ge Ge, ×1, 18.63, +524.3, left the framework
Kr Kr Ge Ge Kr Ge Kr Kr Ge, ×1, 19.63, +510.9, left the framework
Kr Ge Ge Kr Kr Ge Kr Kr Ge, ×1, 19.36, +513.0, left the framework
Kr Kr Kr Ge Kr Kr Ge Ge Ge, ×1, 19.09, +555.7, left the framework
Kr Ge Kr Ge Kr Ge Kr Ge Kr, ×1, 19.46, +488.5, left the framework
Ge Kr Ge Kr Kr Kr Ge Ge Kr, ×1, 21.14, +470.2, left the framework
Ge Ge Kr Ge Kr Ge Kr Kr Kr, ×1, 18.99, +443.4, left the framework
Ge Kr Kr Ge Kr Kr Ge Kr Ge, ×1, 21.03, +479.8, left the framework
Ge Ge Kr Kr Kr Kr Ge Kr Ge, ×1, 20.19, +462.7, left the framework
Ge Ge Kr Kr Ge Kr Kr Kr Ge, ×1, 18.70, +593.9, left the framework
Ge Kr Kr Kr Ge Ge Ge Kr Kr, ×1, 18.91, +695.6, left the framework
Ge Kr Ge Kr Ge Kr Kr Ge Kr, ×1, 20.02, +620.1, left the framework
Ge Kr Kr Ge Ge Kr Kr Kr Ge, ×1, 20.67, +620.2, left the framework
Kr Ge Ge Ge Ge Kr Kr Kr Kr, ×1, 18.93, +303.6, left the framework
Kr Kr Kr Ge Ge Kr Ge Kr Ge, ×1, 17.90, +578.5, left the framework
Kr Kr Ge Kr Ge Kr Ge Ge Kr, ×1, 18.82, +402.3, left the framework
Kr Ge Kr Ge Ge Ge Kr Kr Kr, ×1, 18.94, +592.6, left the framework
Kr Ge Kr Kr Ge Kr Ge Kr Ge, ×1, 18.71, +441.0, left the framework
Ge Kr Ge Kr Ge Kr Ge Kr Kr, ×1, 19.25, +498.0, left the framework
Kr Kr Kr Kr Ge Ge Ge Kr Ge, ×1, 18.20, +754.8, left the framework
Ge Kr Kr Ge Ge Kr Kr Ge Kr, ×1, 20.37, +533.4, left the framework
Ge Kr Ge Kr Ge Kr Kr Kr Ge, ×1, 18.86, +597.9, left the framework
Ge Ge Kr Kr Ge Kr Kr Ge Kr, ×1, 19.64, +574.7, left the framework
Ge Kr Kr Ge Ge Kr Ge Kr Kr, ×1, 19.93, +437.8, left the framework
Ge Ge Kr Kr Ge Kr Ge Kr Kr, ×1, 19.57, +480.5, left the framework
Kr Ge Kr Kr Ge Kr Ge Ge Kr, ×1, 18.77, +426.1, left the framework
Kr Kr Ge Ge Ge Ge Kr Kr Kr, ×1, 18.51, +440.6, left the framework
Kr Kr Ge Kr Ge Kr Ge Kr Ge, ×1, 17.27, +455.3, left the framework
Kr Ge Ge Kr Ge Ge Kr Kr Kr, ×1, 19.75, +568.2, left the framework
Kr Kr Kr Ge Ge Kr Ge Ge Kr, ×1, 19.31, +473.0, left the framework
Kr Ge Ge Kr Kr Ge Ge Kr Kr, ×1, 18.71, +242.6, left the framework
Kr Kr Ge Ge Kr Ge Ge Kr Kr, ×1, 18.96, +274.8, left the framework
Kr Ge Ge Ge Kr Kr Kr Kr Ge, ×1, 19.60, +243.0, left the framework
Ge Kr Ge Kr Kr Kr Kr Ge Ge, ×1, 19.53, +705.0, left the framework
Ge Ge Kr Kr Kr Kr Ge Ge Kr, ×1, 19.23, +462.7, left the framework
Ge Kr Ge Ge Kr Ge Kr Kr Kr, ×1, 18.73, +441.5, left the framework
Ge Ge Ge Kr Kr Ge Kr Kr Kr, ×1, 19.73, +509.9, left the framework
Ge Kr Kr Ge Kr Kr Ge Ge Kr, ×1, 18.61, +539.2, left the framework
Ge Kr Ge Kr Kr Kr Ge Kr Ge, ×1, 20.24, +487.0, left the framework
Kr Kr Ge Kr Kr Kr Ge Ge Ge, ×1, 18.00, +565.7, left the framework
Kr Ge Kr Ge Kr Ge Kr Kr Ge, ×1, 19.35, +534.1, left the framework
Kr Ge Ge Kr Kr Ge Kr Ge Kr, ×1, 20.35, +488.1, left the framework
Kr Kr Ge Ge Kr Ge Kr Ge Kr, ×1, 18.83, +441.1, left the framework

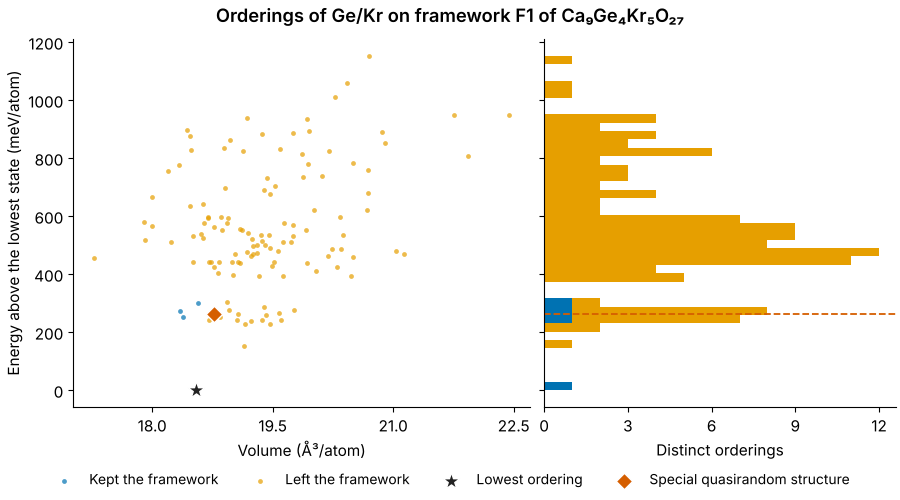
The 126 distinct orderings of Ge/Kr in the 45-atom cell of framework F1 lie from 0.0 to +1152.5 meV/atom once relaxed. The special quasirandom structure lies at +263.8. The mean over all arrangements is +554.7. In 122 the atoms left the framework.
